# Field gradients at the nuclei: Ru5W3O20, polymorph F3

The nominal charges in Ru5W3O20 are Ru +5, W +5 and O -2.

A nucleus with a spin above 1/2 isn't spherical, so its energy depends on its direction in the gradient of the electric field at its site. That gradient is a traceless tensor, zero at a cubic site, and comes mostly from the atom's own p and d electrons close to the nucleus. It is therefore a sensitive mark of how a site is bonded. Its principal values are ordered so that |Vxx| ≤ |Vyy| ≤ |Vzz|, and it is described by Vzz and the asymmetry η = |Vxx − Vyy|/|Vzz|. The sign of Vzz means little where η is near 1.

VASP finds the tensor from the all-electron density that the PAW method rebuilds inside each atom. The structures are held as they were relaxed in r²SCAN+rVV10, and the dispersion term, which hardly touches the density, is left out here. Each run is made in r²SCAN+U and again in LAK, a meta-GGA of another design, and the difference is the error bar. Each functional has its own zero of total energy, so the two energies can't be compared. The bar shows how far a value hangs on the functional, and leaves out the error of the structure, vibrations and spin–orbit coupling. Like atoms' values are averaged. A gradient under 0.005×10²¹ V/m² is within the numerical noise, and gets no η or coupling.

The coupling C_Q = eQVzz/h sets the levels of H = h C_Q [3Iz² − I(I + 1) + η(Ix² − Iy²)]/(4I(2I − 1)), whose transitions in no magnetic field are the lines of quadrupole resonance. Nuclear constants, which are inputs: ¹⁷O, spin 5/2, Q = -25.6 mb; ¹⁰¹Ru, spin 5/2, Q = 460 mb. The usual NMR nuclei of W have no quadrupole moment, so their gradients split no NMR line.

In a magnet, the spin density at and around a nucleus gives it a field. The contact part has a share from the valence electrons and one from the core, which their exchange polarises. VASP estimates the core's share afterwards, and in PBE whatever the valence's functional. The field at an ion with a large moment also hangs strongly on how exchange is treated, so it is far less sure than the change between two meta-GGAs says. The core here is only what the PAW file freezes, so a semicore s shell that the file treats as valence counts in the valence share. The two shares have opposite signs at an ion with a large moment. The dipolar part, from the spin density round the nucleus, is a traceless tensor, of which the principal value of largest size is given. The orbital part is left out.

Ordering of polymorph F3: F3-1, C2, 28 atoms, standing for orderings with 99% of the polymorph's weight at 300 K. Taken as metals: RuO2.

Spins in F3-1 are collinear and opposed, as relaxed, which need not be the lowest order; in O2 are parallel (ferromagnetic), as relaxed, which need not be the lowest order. U − J is 1.8 eV on Ru (set by HSE06's moment), in r²SCAN and LAK alike. The orbitals' filling isn't controlled, so a shell that can be filled in several ways need not be in the lowest, or in the same one in every run. There is no Hubbard U in RuO2, since metals and phases without spin get none, so a comparison between a phase with it and one without mixes two methods, which ± leaves out.

For reference, RuO2, WO3 and O2 are relaxed in the same way and put through the same calculation, but for the U. They made up the lowest mixture of competing phases at 0 K in the learned potential of the structure search. DFT may favour another mixture, so a sample that split could hold other phases, with other spectra.

## Ru5W3O20, polymorph F3, ordering F3-1

Within 0.02 Å its space group is C2, and its cell of 28 atoms has these vectors in Å, which fix x, y and z: a₁ = (2.1290, 0.0000, -4.1252); a₂ = (-7.9032, 0.0000, -4.1286); a₃ = (-5.0161, 7.4121, -0.0017). Each atom's number in VASP's tables for this cell (a supercell has its own), its site and its fractional coordinates are:

```
  1 O1    0.16770 0.76045 0.69703
  2 O2    0.93420 0.10143 0.49279
  3 O3    0.57359 0.88932 0.49221
  4 O1    0.52933 0.54252 0.69703
  5 O4    0.71855 0.32218 0.10118
  6 O5    0.74708 0.81142 0.11690
  7 O5    0.36981 0.07169 0.11690
  8 O6    0.73479 0.69320 0.87729
  9 O7    0.35841 0.22698 0.31805
 10 O8    0.96265 0.96942 0.28833
 11 O6    0.14251 0.42951 0.87729
 12 O9    0.10390 0.92109 0.90217
 13 O8    0.32568 0.74225 0.28833
 14 O10   0.53307 0.04590 0.67997
 15 O3    0.91862 0.61846 0.49221
 16 O10   0.14690 0.27413 0.67997
 17 O2    0.55859 0.40578 0.49279
 18 O4    0.38264 0.57664 0.10118
 19 O9    0.79827 0.17674 0.90217
 20 O7    0.95964 0.45498 0.31805
 21 Ru1   0.45261 0.54739 0.90522
 22 Ru2   0.83451 0.89220 0.70077
 23 Ru3   0.25554 0.24446 0.51108
 24 Ru4   0.24736 0.75264 0.49471
 25 Ru2   0.86626 0.40703 0.70077
 26 W1    0.03054 0.96946 0.06108
 27 W2    0.64039 0.12689 0.27232
 28 W2    0.63193 0.60080 0.27232
```

| Site | Atoms in the cell | Neighbours (within 1.2 times either atom's nearest, as they are or scaled by covalent radii, with no atom but hydrogen between; a cation among anions lists only those) |
| --- | --- | --- |
| O1 | 2 | 3 Ru at 1.95–2.01 Å |
| O2 | 2 | 1 W at 1.99 Å; 2 Ru at 1.99–2.04 Å |
| O3 | 2 | 2 Ru at 1.95–1.96 Å; 1 W at 2.15 Å |
| O4 | 2 | 1 W at 1.78 Å; 1 Ru at 2.00 Å |
| O5 | 2 | 2 W at 1.88–1.90 Å |
| O6 | 2 | 2 Ru at 1.83–1.86 Å |
| O7 | 2 | 1 W at 1.82 Å; 1 Ru at 1.98 Å |
| O8 | 2 | 2 W at 1.97–2.14 Å; 1 Ru at 2.02 Å |
| O9 | 2 | 1 W at 1.78 Å; 1 Ru at 2.05 Å |
| O10 | 2 | 2 Ru at 1.84–1.86 Å |
| Ru1 | 1 | 6 O at 1.83–2.01 Å |
| Ru2 | 2 | 6 O at 1.86–2.05 Å |
| Ru3 | 1 | 6 O at 1.84–1.99 Å |
| Ru4 | 1 | 6 O at 1.95–2.02 Å |
| W1 | 1 | 6 O at 1.78–2.14 Å |
| W2 | 2 | 6 O at 1.78–2.15 Å |

The main run is in r²SCAN+U, on a 5×3×3 mesh of k-points. Its settings, its last cycles and its gradients are:

```
ENCUT = 600
LASPH = True
EDIFF = 5.6e-06
ISMEAR = 0
SIGMA = 0.03
ISPIN = 2
LDAU = True
LDAUL = -1 2 -1
LDAUU = 0.0 1.8 0.0
METAGGA = R2SCAN
LEFG = True
LHYPERFINE = True
NGYROMAG = 1 1 1

       N       E                     dE             d eps       ncg     rms          rms(c)
DAV:  18    -0.442227627793E+03    0.27463E-05   -0.29928E-04 19032   0.157E-01    0.700E-02
DAV:  19    -0.442227645487E+03   -0.17694E-04   -0.73877E-05 18464   0.614E-02    0.307E-02
DAV:  20    -0.442227645657E+03   -0.17062E-06   -0.89696E-06  9080   0.352E-02
   1 F= -.44222765E+03 E0= -.44222765E+03  d E =-.322395E-20  mag=     2.0001

Electric field gradients (V/A^2)
---------------------------------------------------------------------
 ion       V_xx      V_yy      V_zz      V_xy      V_xz      V_yz
---------------------------------------------------------------------
   1      38.927    31.373   -70.300     1.319   -44.903    -4.057
   2     -77.626    12.739    64.886    -2.061    49.272     3.404
   3     -67.486    24.934    42.551   -15.351    34.725   -27.437
   4      38.930    31.372   -70.302    -1.331   -44.901     4.054
   5      -7.002    22.358   -15.356    33.271     9.341   -19.897
   6     -26.335    -7.707    34.043    11.040    13.456    20.726
   7     -26.337    -7.708    34.045   -11.050    13.454   -20.732
   8     -43.782    -1.680    45.462     3.966    26.188     3.859
   9      16.800    -0.580   -16.219   -34.163   -12.018    -2.443
  10      28.150    23.260   -51.410    14.593   -26.610    -5.369
  11     -43.783    -1.684    45.467    -3.963    26.185    -3.855
  12     -26.577    18.195     8.381   -20.972     9.519   -28.417
  13      28.153    23.246   -51.399   -14.586   -26.617     5.368
  14      33.318   -23.237   -10.082    40.063   -18.956   -12.573
  15     -67.486    24.940    42.546    15.354    34.728    27.438
  16      33.318   -23.241   -10.077   -40.054   -18.959    12.576
  17     -77.625    12.734    64.890     2.068    49.270    -3.403
  18      -7.002    22.349   -15.347   -33.264     9.336    19.897
  19     -26.576    18.200     8.376    20.973     9.520    28.418
  20      16.799    -0.575   -16.224    34.159   -12.015     2.451
  21     -21.754    -2.143    23.897     0.001    -5.943    -0.002
  22      46.355   -28.189   -18.166   -20.216    -4.829   -41.845
  23     -42.184   -19.373    61.556     0.001    33.107    -0.000
  24     -42.222   -66.063   108.285     0.000    56.212    -0.000
  25      46.355   -28.190   -18.165    20.215    -4.829    41.845
  26       6.455     5.848   -12.303     0.001  -209.801    -0.000
  27    -163.786    42.549   121.237    75.576    53.740     2.794
  28    -163.786    42.548   121.238   -75.574    53.739    -2.793
```

The run in LAK gave nothing, since the electrons didn't settle.

At Ru4, atom 24 of the table, the tensor's principal values are -60.90, -66.06 and 126.96 V/Å². As 1 V/Å² is 10²⁰ V/m², Vzz = 12.696×10²¹ V/m², and η = |-6.090 − (-6.606)|/12.696 = 0.04. Its coupling is C_Q = eQVzz/h = 0.02418 × (460) × (12.696) = 141.216 MHz.

| Site | Atoms | Vzz (10²¹ V/m²) | η |
| --- | --- | --- | --- |
| O1 | 2 | -8.649 | 0.28 |
| O2 | 2 | -9.309 | 0.73 |
| O3 | 2 | -7.806 | 0.86 |
| O4 | 2 | +4.638 | 0.83 |
| O5 | 2 | +4.642 | 0.37 |
| O6 | 2 | +5.300 | 0.93 |
| O7 | 2 | +4.443 | 0.47 |
| O8 | 2 | -5.950 | 0.57 |
| O9 | 2 | +4.871 | 0.44 |
| O10 | 2 | +6.125 | 0.44 |
| Ru1 | 1 | +2.466 | 0.83 |
| Ru2 | 2 | -6.828 | 0.53 |
| Ru3 | 1 | +7.122 | 0.46 |
| Ru4 | 1 | +12.696 | 0.04 |
| W1 | 1 | -21.293 | 0.95 |
| W2 | 2 | -19.648 | 0.37 |

| Site | Nucleus | C_Q (MHz) | Lines with no applied or hyperfine field (MHz) |
| --- | --- | --- | --- |
| O1 | ¹⁷O | +5.35 | 0.87, 1.58 |
| O2 | ¹⁷O | +5.76 | 1.26, 1.59 |
| O3 | ¹⁷O | +4.83 | 1.16, 1.31 |
| O4 | ¹⁷O | -2.87 | 0.68, 0.78 |
| O5 | ¹⁷O | -2.87 | 0.49, 0.84 |
| O6 | ¹⁷O | -3.28 | 0.83, 0.88 |
| O7 | ¹⁷O | -2.75 | 0.50, 0.79 |
| O8 | ¹⁷O | +3.68 | 0.72, 1.05 |
| O9 | ¹⁷O | -3.02 | 0.54, 0.87 |
| O10 | ¹⁷O | -3.79 | 0.68, 1.10 |
| Ru1 | ¹⁰¹Ru | +27.43 | 6.45, 7.46 |
| Ru2 | ¹⁰¹Ru | -75.9 | 14.4, 21.7 |
| Ru3 | ¹⁰¹Ru | +79.2 | 14.3, 22.9 |
| Ru4 | ¹⁰¹Ru | +141.2 | 21.2, 42.4 |

No fields are given, since they need both runs, each with a net moment, by which VASP divides its couplings.

## RuO2, a competing phase

Within 0.02 Å its space group is P42/mnm, and its cell of 6 atoms has these vectors in Å, which fix x, y and z: a₁ = (0.0000, 0.0000, 3.1059); a₂ = (4.4661, 0.0000, 0.0000); a₃ = (0.0000, 4.4661, 0.0000). Each atom's number in VASP's tables for this cell (a supercell has its own), its site and its fractional coordinates are:

```
  1 O1    0.50000 0.80554 0.19446
  2 O1    0.50000 0.19446 0.80554
  3 O1    0.00000 0.69446 0.69446
  4 O1    0.00000 0.30554 0.30554
  5 Ru1   0.50000 0.50000 0.50000
  6 Ru1   0.00000 0.00000 0.00000
```

| Site | Atoms in the cell | Neighbours (within 1.2 times either atom's nearest, as they are or scaled by covalent radii, with no atom but hydrogen between; a cation among anions lists only those) |
| --- | --- | --- |
| O1 | 4 | 3 Ru at 1.93–1.98 Å |
| Ru1 | 2 | 6 O at 1.93–1.98 Å |

The main run is in r²SCAN, on a 13×9×9 mesh of k-points. Its settings, its last cycles and its gradients are:

```
ENCUT = 600
LASPH = True
EDIFF = 1.2e-06
ISMEAR = 0
SIGMA = 0.1
METAGGA = R2SCAN
LEFG = True

       N       E                     dE             d eps       ncg     rms          rms(c)
DAV:   8    -0.815367409046E+02    0.72608E-05   -0.22391E-05 10996   0.743E-02    0.192E-02
DAV:   9    -0.815367380865E+02    0.28181E-05   -0.38685E-06  6812   0.374E-02    0.358E-03
DAV:  10    -0.815367380726E+02    0.13963E-07   -0.15278E-06  4852   0.146E-02
   1 F= -.81536738E+02 E0= -.81529453E+02  d E =-.145692E-01

Electric field gradients (V/A^2)
---------------------------------------------------------------------
 ion       V_xx      V_yy      V_zz      V_xy      V_xz      V_yz
---------------------------------------------------------------------
   1       0.525     0.525    -1.049   -16.151     0.000     0.000
   2       0.525     0.525    -1.049   -16.151    -0.000     0.000
   3       0.525     0.525    -1.049    16.151     0.000     0.000
   4       0.525     0.525    -1.049    16.151     0.000     0.000
   5      58.203    58.203  -116.407   -21.014     0.000    -0.000
   6      58.203    58.203  -116.407    21.014     0.000     0.000
```

For an error bar it is repeated in LAK, on a 13×9×9 mesh of k-points. Its settings, its last cycles and its gradients are:

```
ENCUT = 600
LASPH = True
EDIFF = 1.2e-06
ISMEAR = 0
SIGMA = 0.1
METAGGA = LAK
LEFG = True

       N       E                     dE             d eps       ncg     rms          rms(c)
DAV:   7     0.125561956561E+02   -0.14802E-05   -0.18266E-05 11480   0.509E-02    0.917E-03
DAV:   8     0.125561930136E+02   -0.26425E-05   -0.16107E-06  5108   0.190E-02    0.182E-03
DAV:   9     0.125561927916E+02   -0.22199E-06   -0.52326E-07  4904   0.130E-02
   1 F= 0.12556193E+02 E0= 0.12563137E+02  d E =-.138888E-01

Electric field gradients (V/A^2)
---------------------------------------------------------------------
 ion       V_xx      V_yy      V_zz      V_xy      V_xz      V_yz
---------------------------------------------------------------------
   1       2.428     2.428    -4.855   -10.636     0.000     0.000
   2       2.428     2.428    -4.855   -10.636     0.000     0.000
   3       2.428     2.428    -4.855    10.636     0.000    -0.000
   4       2.428     2.428    -4.855    10.636     0.000    -0.000
   5      61.860    61.860  -123.720   -18.483     0.000     0.000
   6      61.860    61.860  -123.720    18.483     0.000    -0.000
```

At Ru1, atom 5 of the table, the tensor's principal values are 37.19, 79.22 and -116.41 V/Å². As 1 V/Å² is 10²⁰ V/m², Vzz = -11.641×10²¹ V/m², and η = |3.719 − (7.922)|/11.641 = 0.36. Its coupling is C_Q = eQVzz/h = 0.02418 × (460) × (-11.641) = -129.477 MHz.

| Site | Atoms | Vzz (10²¹ V/m²) | η |
| --- | --- | --- | --- |
| O1 | 4 | +1.668 ± 0.361 | 0.87 ± 0.62 |
| Ru1 | 2 | -11.641 ± 0.731 | 0.36 ± 0.06 |

| Site | Nucleus | C_Q (MHz) | Lines with no applied or hyperfine field (MHz) |
| --- | --- | --- | --- |
| O1 | ¹⁷O | -1.03 ± 0.22 | 0.25, 0.28 |
| Ru1 | ¹⁰¹Ru | -129.5 ± 8.1 | 22.0, 37.9 |

## WO3, a competing phase

Within 0.02 Å its space group is P21/c, and its cell of 16 atoms has these vectors in Å, which fix x, y and z: a₁ = (0.0000, -5.0850, 0.0000); a₂ = (-5.2569, 0.0000, 0.0355); a₃ = (0.2665, 0.0000, -7.6127). Each atom's number in VASP's tables for this cell (a supercell has its own), its site and its fractional coordinates are:

```
  1 O1    0.45759 0.96019 0.70537
  2 O2    0.95497 0.45039 0.20562
  3 O1    0.04241 0.96019 0.20537
  4 O1    0.54241 0.03981 0.29463
  5 O2    0.54503 0.45039 0.70562
  6 O2    0.04503 0.54961 0.79438
  7 O1    0.95759 0.03981 0.79463
  8 O2    0.45497 0.54961 0.29438
  9 O3    0.15941 0.25215 0.50767
 10 O3    0.65941 0.74785 0.99233
 11 O3    0.34059 0.25215 0.00767
 12 O3    0.84059 0.74785 0.49233
 13 W1    0.26271 0.25526 0.28756
 14 W1    0.23729 0.25526 0.78756
 15 W1    0.76271 0.74474 0.21244
 16 W1    0.73729 0.74474 0.71244
```

| Site | Atoms in the cell | Neighbours (within 1.2 times either atom's nearest, as they are or scaled by covalent radii, with no atom but hydrogen between; a cation among anions lists only those) |
| --- | --- | --- |
| O1 | 4 | 2 W at 1.82–1.99 Å |
| O2 | 4 | 2 W at 1.83–1.99 Å |
| O3 | 4 | 1 W at 1.76 Å |
| W1 | 4 | 5 O at 1.76–1.99 Å |

The main run is in r²SCAN, on a 5×5×3 mesh of k-points. Its settings, its last cycles and its gradients are:

```
ENCUT = 600
LASPH = True
EDIFF = 3.2e-06
ISMEAR = 0
SIGMA = 0.03
METAGGA = R2SCAN
LEFG = True

       N       E                     dE             d eps       ncg     rms          rms(c)
DAV:   5    -0.323180736470E+03    0.25255E-04   -0.34674E-04  6017   0.164E-01    0.126E-01
DAV:   6    -0.323180705823E+03    0.30647E-04   -0.64940E-05  5552   0.706E-02    0.158E-02
DAV:   7    -0.323180707252E+03   -0.14284E-05   -0.58024E-06  3104   0.234E-02
   1 F= -.32318071E+03 E0= -.32318071E+03  d E =-.131336E-60

Electric field gradients (V/A^2)
---------------------------------------------------------------------
 ion       V_xx      V_yy      V_zz      V_xy      V_xz      V_yz
---------------------------------------------------------------------
   1      13.976    10.892   -24.868   -27.351     2.848     6.900
   2       6.099    17.417   -23.516   -32.255     0.950    -3.939
   3      13.976    10.892   -24.868    27.351     2.848    -6.900
   4      13.976    10.892   -24.868   -27.351     2.848     6.900
   5       6.099    17.417   -23.516    32.255     0.950     3.939
   6       6.099    17.417   -23.516   -32.255     0.950    -3.939
   7      13.976    10.892   -24.868    27.351     2.848    -6.900
   8       6.099    17.417   -23.516    32.255     0.950     3.939
   9     -12.071    -9.367    21.437     2.693     0.247    11.667
  10     -12.071    -9.367    21.437    -2.693     0.247   -11.667
  11     -12.071    -9.367    21.437    -2.693     0.247   -11.667
  12     -12.071    -9.367    21.437     2.693     0.247    11.667
  13    -113.888   -62.489   176.377    23.543    16.960     8.938
  14    -113.888   -62.489   176.377   -23.543    16.960    -8.938
  15    -113.888   -62.489   176.377   -23.543    16.960    -8.938
  16    -113.888   -62.489   176.377    23.543    16.960     8.938
```

For an error bar it is repeated in LAK, on a 5×5×3 mesh of k-points. Its settings, its last cycles and its gradients are:

```
ENCUT = 600
LASPH = True
EDIFF = 3.2e-06
ISMEAR = 0
SIGMA = 0.03
METAGGA = LAK
LEFG = True

       N       E                     dE             d eps       ncg     rms          rms(c)
DAV:   5     0.824237058734E+02   -0.41666E-03   -0.27891E-03  5288   0.426E-01    0.470E-01
DAV:   6     0.824236638782E+02   -0.41995E-04   -0.16852E-04  6576   0.115E-01    0.463E-01
DAV:   7     0.824236661068E+02    0.22285E-05   -0.15608E-05  4000   0.330E-02
   1 F= 0.82423666E+02 E0= 0.82423666E+02  d E =-.569749E-18

Electric field gradients (V/A^2)
---------------------------------------------------------------------
 ion       V_xx      V_yy      V_zz      V_xy      V_xz      V_yz
---------------------------------------------------------------------
   1      13.321    11.131   -24.452   -28.324     2.791     6.802
   2       7.121    16.225   -23.346   -32.832     0.808    -3.544
   3      13.321    11.131   -24.452    28.324     2.791    -6.802
   4      13.321    11.131   -24.452   -28.324     2.791     6.802
   5       7.121    16.225   -23.346    32.832     0.808     3.544
   6       7.121    16.225   -23.346   -32.832     0.808    -3.544
   7      13.321    11.131   -24.452    28.324     2.791    -6.802
   8       7.121    16.225   -23.346    32.832     0.808     3.544
   9     -12.961    -9.827    22.789     2.745    -0.030     8.897
  10     -12.961    -9.827    22.789    -2.745    -0.030    -8.897
  11     -12.961    -9.827    22.789    -2.745    -0.030    -8.897
  12     -12.961    -9.827    22.789     2.745    -0.030     8.897
  13    -120.705   -67.397   188.101    23.812    17.455     5.527
  14    -120.705   -67.397   188.101   -23.812    17.455    -5.527
  15    -120.705   -67.397   188.101   -23.812    17.455    -5.527
  16    -120.705   -67.397   188.101    23.812    17.455     5.527
```

At O2, atom 2 of the table, the tensor's principal values are -20.09, -24.61 and 44.70 V/Å². As 1 V/Å² is 10²⁰ V/m², Vzz = 4.470×10²¹ V/m², and η = |-2.009 − (-2.461)|/4.470 = 0.10. Its coupling is C_Q = eQVzz/h = 0.02418 × (-25.6) × (4.470) = -2.767 MHz.

| Site | Atoms | Vzz (10²¹ V/m²) | η |
| --- | --- | --- | --- |
| O1 | 4 | +3.994 ± 0.074 | 0.43 ± 0.03 |
| O2 | 4 | +4.470 ± 0.027 | 0.10 ± 0.01 |
| O3 | 4 | +2.539 ± 0.032 | 0.20 ± 0.02 |
| W1 | 4 | +17.781 ± 1.146 | 0.39 ± 0.01 |

| Site | Nucleus | C_Q (MHz) | Lines with no applied or hyperfine field (MHz) |
| --- | --- | --- | --- |
| O1 | ¹⁷O | -2.47 ± 0.05 | 0.44, 0.72 |
| O2 | ¹⁷O | -2.77 ± 0.02 | 0.42, 0.83 |
| O3 | ¹⁷O | -1.57 ± 0.02 | 0.25, 0.47 |

## O2, a competing phase

Within 0.02 Å its space group is C2/m, and its cell of 2 atoms has these vectors in Å, which fix x, y and z: a₁ = (2.8170, -1.6395, -0.1205); a₂ = (2.8170, 1.6395, -0.1205); a₃ = (0.7598, 1.6395, 3.5779). Each atom's number in VASP's tables for this cell (a supercell has its own), its site and its fractional coordinates are:

```
  1 O1    0.52093 0.86555 0.65538
  2 O1    0.47907 0.13444 0.34462
```

| Site | Atoms in the cell | Neighbours (within 1.2 times either atom's nearest, as they are or scaled by covalent radii, with no atom but hydrogen between; a cation among anions lists only those) |
| --- | --- | --- |
| O1 | 2 | 1 O at 1.21 Å |

The main run is in r²SCAN, on a 9×9×6 mesh of k-points. Its settings, its last cycles and its gradients are:

```
ENCUT = 600
LASPH = True
EDIFF = 4e-07
ISMEAR = 0
SIGMA = 0.03
ISPIN = 2
METAGGA = R2SCAN
LEFG = True
LHYPERFINE = True
NGYROMAG = 1

       N       E                     dE             d eps       ncg     rms          rms(c)
DAV:  16    -0.120767783117E+02   -0.58830E-06   -0.10085E-06 14680   0.114E-02    0.334E-03
DAV:  17    -0.120767777674E+02    0.54424E-06   -0.15403E-07 12802   0.656E-03    0.182E-03
DAV:  18    -0.120767779068E+02   -0.13936E-06   -0.38071E-07 11238   0.827E-03
   1 F= -.12076778E+02 E0= -.12076778E+02  d E =-.234226E-39  mag=     2.0000

Electric field gradients (V/A^2)
---------------------------------------------------------------------
 ion       V_xx      V_yy      V_zz      V_xy      V_xz      V_yz
---------------------------------------------------------------------
   1     -47.727   -71.820   119.546     0.001   -68.122    -0.002
   2     -47.727   -71.819   119.546     0.001   -68.122    -0.002
```

For an error bar it is repeated in LAK, on a 9×9×6 mesh of k-points. Its settings, its last cycles and its gradients are:

```
ENCUT = 600
LASPH = True
EDIFF = 4e-07
ISMEAR = 0
SIGMA = 0.03
ISPIN = 2
METAGGA = LAK
LEFG = True
LHYPERFINE = True
NGYROMAG = 1

       N       E                     dE             d eps       ncg     rms          rms(c)
DAV:  17    -0.964289843294E+01   -0.11946E-05   -0.69470E-07 13330   0.114E-02    0.168E-03
DAV:  18    -0.964290025904E+01   -0.18261E-05   -0.16628E-07 15146   0.595E-03    0.428E-04
DAV:  19    -0.964290041964E+01   -0.16060E-06   -0.27886E-08  9816   0.280E-03
   1 F= -.96429004E+01 E0= -.96429004E+01  d E =-.566356E-28  mag=     2.0000

Electric field gradients (V/A^2)
---------------------------------------------------------------------
 ion       V_xx      V_yy      V_zz      V_xy      V_xz      V_yz
---------------------------------------------------------------------
   1     -46.963   -71.001   117.964     0.000   -67.297    -0.002
   2     -46.963   -71.000   117.963     0.000   -67.296    -0.002
```

In r²SCAN, every nucleus was given a gyromagnetic ratio of 1 MHz/T, so a coupling in MHz, times half of the cell's moment of 2.000 μB, is a field in tesla.

```
Fermi contact (isotropic) hyperfine coupling parameter (MHz)
 -------------------------------------------------------------
  ion      A_pw      A_1PS     A_1AE     A_1c      A_tot
 -------------------------------------------------------------
   1      13.228    13.228    24.020   -13.174    24.020
   2      13.228    13.228    24.020   -13.174    24.020

Dipolar hyperfine coupling parameters (MHz)
 ---------------------------------------------------------------------
  ion      A_xx      A_yy      A_zz      A_xy      A_xz      A_yz
 ---------------------------------------------------------------------
   1       5.456     8.243   -13.699    -0.000     7.820     0.000
   2       5.456     8.243   -13.699    -0.000     7.820     0.000
```

In LAK, every nucleus was given a gyromagnetic ratio of 1 MHz/T, so a coupling in MHz, times half of the cell's moment of 2.000 μB, is a field in tesla.

```
Fermi contact (isotropic) hyperfine coupling parameter (MHz)
 -------------------------------------------------------------
  ion      A_pw      A_1PS     A_1AE     A_1c      A_tot
 -------------------------------------------------------------
   1      13.308    13.291    27.038   -13.105    27.055
   2      13.308    13.291    27.038   -13.105    27.055

Dipolar hyperfine coupling parameters (MHz)
 ---------------------------------------------------------------------
  ion      A_xx      A_yy      A_zz      A_xy      A_xz      A_yz
 ---------------------------------------------------------------------
   1       5.412     8.190   -13.602    -0.000     7.771    -0.000
   2       5.412     8.190   -13.602    -0.000     7.771     0.000
```

At O1, atom 1 of the table, the tensor's principal values are -71.82, -71.96 and 143.78 V/Å². As 1 V/Å² is 10²⁰ V/m², Vzz = 14.378×10²¹ V/m², and η = |-7.182 − (-7.196)|/14.378 = 0.00. Its coupling is C_Q = eQVzz/h = 0.02418 × (-25.6) × (14.378) = -8.900 MHz.

| Site | Atoms | Vzz (10²¹ V/m²) | η |
| --- | --- | --- | --- |
| O1 | 2 | +14.378 ± 0.184 | 0.00 ± <0.01 |

| Site | Nucleus | C_Q (MHz) | Lines with no applied or hyperfine field (MHz) |
| --- | --- | --- | --- |
| O1 | ¹⁷O | -8.90 ± 0.11 | 1.33, 2.67 |

A contact field is the valence coupling A_tot and the core's A_1c together. The table's values are r²SCAN's, but for its last column. At O1 the field is (24.020 + (-13.174)) × 1.000 = 10.85 T. A negative field opposes the cell's net magnetic moment. Moments are those inside a sphere round each atom.

| Site | Moment (μB) | Valence part (T) | Core part (T) | Contact field (T) | Largest dipolar part (T) | Contact field in LAK (T) |
| --- | --- | --- | --- | --- | --- | --- |
| O1 | +0.583 | +24.02 | -13.17 | +10.85 ± 3.10 | -16.49 | +13.95 |

## Mössbauer parameters from our DFT code

A Mössbauer spectrum senses three things at a nucleus. The electrons' density there moves the centre of the lines, which is the isomer shift. An electric field gradient splits them through the nucleus's quadrupole moment, and a magnetic field splits them through its magnetic moment.

The VASP runs don't give the electrons' total density at a nucleus, so a second plane-wave program, our DFT code, was given the same cell and atomic positions for F3-1 and RuO2. It was set to use r²SCAN and HSE06, a cutoff of 500 eV, Gaussian smearing and no spin–orbit coupling, with the atoms held still. Its PAW datasets are its own defaults, not VASP's. It was given no Hubbard U, since a value found for VASP doesn't carry over to it, so for F3-1 the two programs also differ in that. Spins in F3-1 were collinear and started from the same moments as in VASP's runs for the field gradients.

Our DFT code returns values at every nucleus. Those at Ru, which this study treats as a Mössbauer element, are listed below, rounded and with the atoms numbered as in VASP's tables. The column 'density' is the electrons' density at the nucleus in e/Å³. The column 'spin' is the density of spin-up minus spin-down electrons there, inner shells included, in the same unit, and 'moment' is the atom's spin moment in μB. The last six columns are the Cartesian components of the electric field gradient in 10²¹ V/m².

```
F3-1, r²SCAN, 4×3×3 k-points, smearing of 0.03 eV
warnings on these values: symmetry_narrowed_by_mesh, gradients_without_spin_orbit, stability_check_not_made
atom site       density      spin  moment       xx       yy       zz       xy       xz       yz
  21 Ru1     718990.148   -2.1978   0.429   -2.437   -2.200    4.636    0.000    0.461    0.001
  22 Ru2     718990.993    3.3142  -0.721    5.367   -3.793   -1.574   -1.291   -0.326   -3.092
  23 Ru3     718995.259   -4.4861   1.040   -2.292   -2.053    4.345    0.000    3.160    0.000
  24 Ru4     718984.025   -3.9854   0.956   -4.426   -7.104   11.530    0.000    5.860    0.000
  25 Ru2     718990.993    3.3143  -0.721    5.367   -3.792   -1.574    1.290   -0.325    3.093

F3-1, HSE06, 3×2×2 k-points, smearing of 0.03 eV
warnings on these values: symmetry_narrowed_by_mesh, gradients_without_spin_orbit, stability_check_not_made
atom site       density      spin  moment       xx       yy       zz       xy       xz       yz
  21 Ru1     718496.728   -2.6906   0.607   -7.371   -1.128    8.500   -0.012    2.013   -0.010
  22 Ru2     718496.002    4.1143  -0.968    8.643   -4.774   -3.869   -1.732   -2.642   -3.813
  23 Ru3     718502.249   -5.1119   1.252   -3.489   -1.107    4.596    0.006    2.995    0.000
  24 Ru4     718488.741   -4.1420   1.100   -6.324   -7.757   14.081   -0.008    7.087   -0.025
  25 Ru2     718495.981    4.1088  -0.966    8.689   -4.803   -3.886    1.729   -2.658    3.812
```

```
RuO2, r²SCAN, 10×7×7 k-points, smearing of 0.1 eV
warnings on these values: gradients_without_spin_orbit
atom site       density       xx       yy       zz       xy       xz       yz
   5 Ru1     718984.624    6.288    6.288  -12.577   -3.957    0.000    0.000
   6 Ru1     718984.624    6.288    6.288  -12.577    3.957    0.000    0.000

RuO2, HSE06, 10×7×7 k-points, smearing of 0.1 eV
warnings on these values: gradients_without_spin_orbit, filled_band_counts_differ_across_k_points
atom site       density       xx       yy       zz       xy       xz       yz
   5 Ru1     718490.150    9.919    9.919  -19.838   -3.698    0.000    0.000
   6 Ru1     718490.150    9.919    9.919  -19.838    3.698    0.000    0.000
```

The warning gradients_without_spin_orbit means that spin–orbit coupling, which was left out, can change the field gradients at and near heavy atoms. The warning filled_band_counts_differ_across_k_points means that more bands are filled at some k-points than at others, as in a metal. The warning stability_check_not_made means that the run didn't test whether a lower electronic state lies close to the one that it found. The warning symmetry_narrowed_by_mesh means that the k-mesh has less symmetry than the crystal and the electrons take the mesh's, so like atoms can differ and a gradient can gain parts that the crystal's symmetry forbids.

Where a site has several atoms, its value is their mean. Where r²SCAN gives a and HSE06 gives b, the result is (a + b)/2 ± |a − b|/2. That ± shows how much the choice of functional matters, together with the k-mesh where the two runs' meshes differ. It leaves out any error that both runs share, such as from the structure or from the atoms' vibrations.

The isomer shift between two sites of one isotope is δ = α Δρ, where Δρ is the difference between the electrons' densities at their nuclei. The factor α depends on how the nucleus's size changes when it is excited, and can have either sign. These runs don't give α, so no shift is stated in mm/s, and whether a spectrometer would resolve two sites is left open. The ratios between one element's differences in density are still those between its differences in isomer shift. A measured line also moves with the atoms' vibrations (the second-order Doppler shift), which isn't included.

Nearly all of the density at a nucleus comes from the innermost shells, which bonding hardly changes, and its total depends on the functional. So a difference is only taken within one functional, from a calculated site that serves as the element's zero. The zero for Ru is Ru1 of RuO2. There r²SCAN's total minus HSE06's is 718984.624 − 718490.150 = +494.474 e/Å³.

| Phase | Site | Atoms | r²SCAN | HSE06 | Density difference Δρ (e/Å³) |
| --- | --- | --- | --- | --- | --- |
| F3-1 | Ru1 | 1 | 718990.148 − 718984.624 = +5.524 | 718496.728 − 718490.150 = +6.578 | +6.05 ± 0.53 |
| F3-1 | Ru2 | 2 | 718990.993 − 718984.624 = +6.369 | 718495.992 − 718490.150 = +5.842 | +6.11 ± 0.26 |
| F3-1 | Ru3 | 1 | 718995.259 − 718984.624 = +10.635 | 718502.249 − 718490.150 = +12.099 | +11.37 ± 0.73 |
| F3-1 | Ru4 | 1 | 718984.025 − 718984.624 = -0.599 | 718488.741 − 718490.150 = -1.409 | -1.00 ± 0.41 |
| RuO2 | Ru1 | 2 | 718984.624 − 718984.624 = +0.000 | 718490.150 − 718490.150 = +0.000 | 0 (by definition) |

Among the sites of Ru in F3-1, Ru3 and Ru4 lie farthest apart in density, and so in isomer shift. Their difference is 718995.259 − 718984.025 = +11.234 e/Å³ in r²SCAN and 718502.249 − 718488.741 = +13.508 e/Å³ in HSE06, or +12.37 ± 1.14 e/Å³. Between F3-1 and a competing phase, the two sites of Ru in the table that an isomer shift would separate least are Ru4 of F3-1 and Ru1 of RuO2. Their difference is 718984.025 − 718984.624 = -0.599 e/Å³ in r²SCAN and 718488.741 − 718490.150 = -1.409 e/Å³ in HSE06, or -1.00 ± 0.41 e/Å³.

The field gradient sets the quadrupole splitting, and our DFT code's is a second program's value to set beside VASP's. Each atom's tensor above is diagonalised by itself, and the site's eigenvalues are named so that |Vzz| ≥ |Vyy| ≥ |Vxx|. The asymmetry is η = (Vxx − Vyy)/Vzz. The eigenvalues are in 10²¹ V/m².



## Pictures

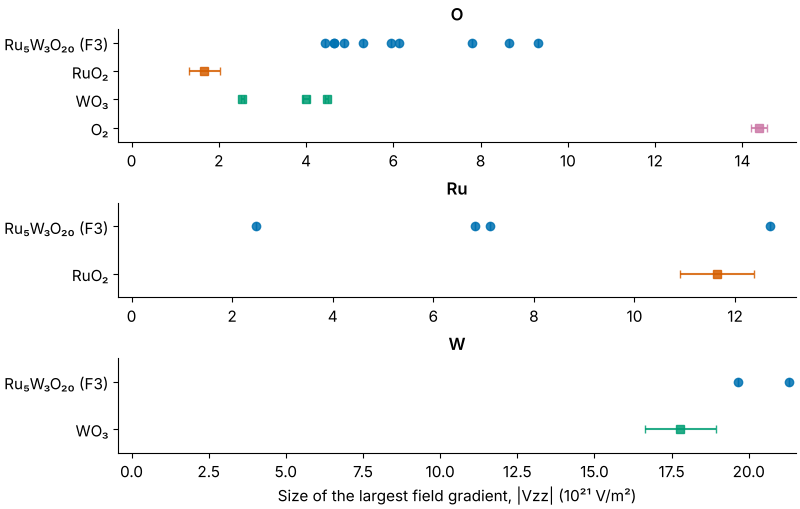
The size of the largest principal field gradient, |Vzz|, at each site of Ru5W3O20 (F3), as circles, and of its competing phases, as squares, in VASP's r²SCAN+U (with no U in RuO2). A bar is the change to LAK. Each element has its own scale.


Each is the whole time from the start to the converged result. Like runs can differ several times over from one machine to another.

```
Our DFT code, r²SCAN, densities at the nuclei, Ru5W3O20 (F3-1), 28 atoms, 500 eV, 4×3×3 k-points: 0.53 min on 16 virtual CPU cores (Intel(R) Xeon(R) Processor)
Our DFT code, HSE06, densities at the nuclei, Ru5W3O20 (F3-1), 28 atoms, 500 eV, 3×2×2 k-points: 4.7 min on 16 virtual CPU cores (Intel(R) Xeon(R) Processor)
Our DFT code, r²SCAN, densities at the nuclei, RuO2, 6 atoms, 500 eV, 10×7×7 k-points: 0.03 min on 16 virtual CPU cores (Intel(R) Xeon(R) Processor @ 2.70GHz)
Our DFT code, HSE06, densities at the nuclei, RuO2, 6 atoms, 500 eV, 10×7×7 k-points: 0.57 min on 16 virtual CPU cores (Intel(R) Xeon(R) Processor @ 2.30GHz)
```

Further known sources of error: the PAW files or their frozen cores.
